# The orderings of YbUCr2Se6 on framework F3

The nominal charges in YbUCr2Se6 are Yb +3, U +3, Cr +3 and Se -2. This lists ways in which its elements can be arranged on one framework, each relaxed, atoms and cell together. These energies come from the open learned potential PET-OMat (pet-omat-s v1.0.0), an open potential that learned PBE, not from DFT, and are for static structures at zero pressure.

Framework F3 was taken from state S89. In its cell of 40 atoms, Yb and U share sites, which gives 70 arrangements. With the shared sites taken as alike it has space group P21/m, and 8 symmetry operations map the cell on itself. Symmetry leaves 15 distinct ones, and all were relaxed.

The mean cell, in Å and degrees: a 7.770, b 10.828, c 11.178, α 108.5, β 90.0, γ 90.0
Its other atoms, in fractional coordinates:
Cr 0.375 0.443 0.348
Cr 0.125 0.557 0.652
Cr 0.375 0.159 0.574
Cr 0.125 0.841 0.426
Cr 0.875 0.443 0.348
Cr 0.625 0.557 0.653
Cr 0.875 0.159 0.574
Cr 0.625 0.841 0.426
Se 0.375 0.489 0.134
Se 0.125 0.512 0.867
Se 0.375 0.812 0.273
Se 0.125 0.188 0.727
Se 0.375 0.397 0.559
Se 0.125 0.603 0.441
Se 0.375 0.926 0.586
Se 0.125 0.074 0.414
Se 0.375 0.726 0.761
Se 0.125 0.274 0.239
Se 0.375 0.111 0.958
Se 0.125 0.888 0.042
Se 0.875 0.489 0.133
Se 0.626 0.512 0.867
Se 0.875 0.812 0.273
Se 0.625 0.188 0.727
Se 0.875 0.397 0.559
Se 0.625 0.603 0.441
Se 0.875 0.926 0.586
Se 0.625 0.074 0.414
Se 0.875 0.726 0.762
Se 0.625 0.274 0.239
Se 0.875 0.111 0.958
Se 0.625 0.888 0.042
The shared sites:
1 0.375 0.682 0.008
2 0.125 0.318 0.992
3 0.375 0.061 0.211
4 0.125 0.938 0.789
5 0.875 0.682 0.009
6 0.625 0.318 0.991
7 0.875 0.062 0.211
8 0.625 0.938 0.789

Each line gives the elements on the shared sites in that order, the space group before relaxing if it isn't P1, the number of arrangements that symmetry makes the same as this one, the relaxed volume in Å³/atom, and the energy in meV per atom above the lowest state of YbUCr2Se6 that the search found. 

U U Yb Yb U U Yb Yb, P21/m, ×1, 22.20, +22.7
U Yb Yb U Yb U U Yb, P-1, ×4, 22.34, +20.8
Yb U Yb U Yb U Yb U, Pm, ×2, 22.23, +15.3
Yb Yb U U Yb U U Yb, Pm, ×4, 22.30, +14.5
U U Yb U U Yb Yb Yb, Pm, ×4, 22.27, +20.9
Yb U Yb U Yb Yb U U, ×8, 22.29, +13.9
Yb U Yb U Yb U U Yb, ×8, 22.28, +17.8
Yb Yb U U Yb Yb U U, P21/m, ×1, 22.26, +8.8
U U U U Yb Yb Yb Yb, P-1, ×4, 22.32, +18.6
Yb U U U Yb Yb U Yb, Pm, ×4, 22.29, +13.4
U U Yb U Yb Yb U Yb, ×8, 22.33, +19.7
U U Yb U Yb U Yb Yb, ×8, 22.27, +21.3
U U Yb Yb Yb U U Yb, Pm, ×4, 22.27, +22.0
Yb U U Yb Yb U U Yb, Pm, ×2, 22.23, +15.4
U U Yb U Yb Yb Yb U, ×8, 22.28, +17.2

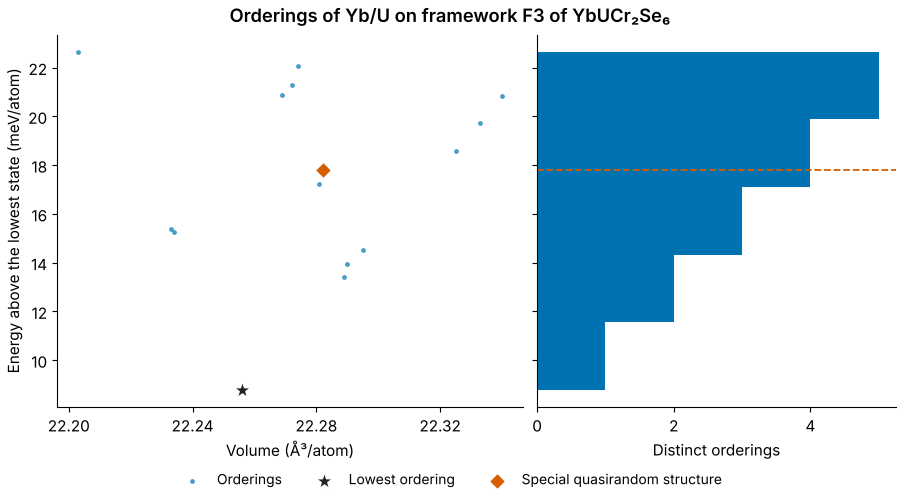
The 15 distinct orderings of Yb/U in the 40-atom cell of framework F3 lie from +8.8 to +22.7 meV/atom once relaxed. The special quasirandom structure lies at +17.8. The mean over all arrangements is +17.9.
